# Thermoelectric transport: K3CrB2O6, polymorph S2

The bands are VASP's, in r²SCAN, with a Hubbard U where the polymorph has one.

The nominal charges in K3CrB2O6 are K +1, Cr +3, B +3 and O -2.

## Thermoelectric transport in K3CrB2O6 (S2)

State S2 stands for the polymorph. Values are also given for S1, which has no share of its own. The bands, and any rates of scattering, are those of the calculation of the carriers.

## Ordering S2

### From the bands alone

The Seebeck coefficient S is the mean entropy that a carrier takes with it, over its charge. It depends on how the time between collisions changes with energy, and not on its size, so with few carriers, all of one kind, the bands nearly settle it. Rigid bands are filled to each doping. Two simple models show how much it hangs on the scattering: one time for all carriers, and a rate in proportion to the density of states, as sound waves give. σ/τ is the conductivity for each second of that one time. A mean S is tr(σS)/tr σ, in which each direction counts by its conductivity, so off-diagonal terms can put it outside the three entries shown. The second model's rate can turn the sign of S, which is that model's doing and no prediction. Where heat excites about as many carriers as the doping gives, electrons and holes cancel in S, which then hangs on the gap and on the ratio of their times.

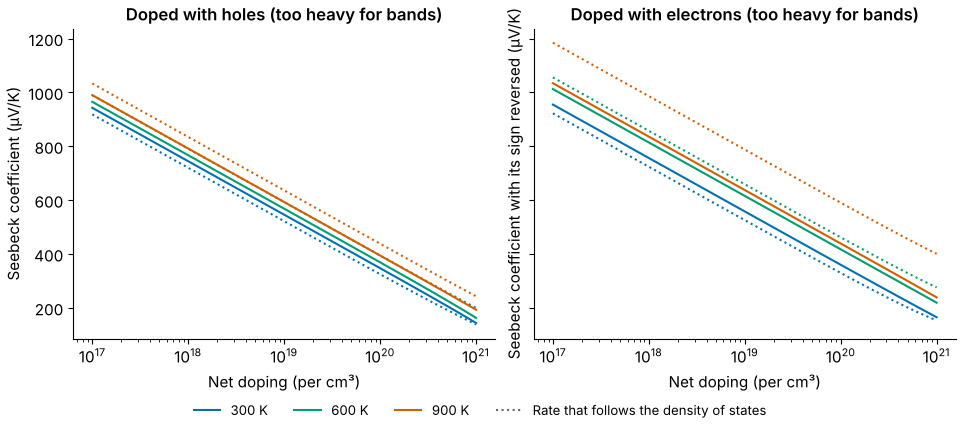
The Seebeck coefficient of state S2 of K3CrB2O6 from its bands alone, for grains side by side. Solid lines give every carrier the same time between collisions, and dotted ones a rate of scattering in proportion to the density of states. Where the carriers are too heavy for bands, the values are only formal.

With holes, which are too heavy for band transport, so that these are formal values, BoltzTraP2's sums give the following, with S in μV/K:

| T (K) | Net doping per cm³ | Fermi level into the band (eV) | S xx | S yy | S zz | Mean S | Mean S in the second model | σ/τ (S/(m s)) |
| --- | --- | --- | --- | --- | --- | --- | --- | --- |
| 300 | 10¹⁷ | −0.240 | +918 | +968 | +932 | +943 | +919 | 1.10×10¹⁴ |
| 300 | 3×10¹⁷ | −0.212 | +823 | +873 | +838 | +848 | +824 | 3.29×10¹⁴ |
| 300 | 10¹⁸ | −0.181 | +719 | +769 | +734 | +745 | +720 | 1.10×10¹⁵ |
| 300 | 3×10¹⁸ | −0.152 | +625 | +675 | +639 | +650 | +626 | 3.29×10¹⁵ |
| 300 | 10¹⁹ | −0.121 | +521 | +571 | +536 | +546 | +522 | 1.09×10¹⁶ |
| 300 | 3×10¹⁹ | −0.093 | +426 | +476 | +441 | +451 | +428 | 3.27×10¹⁶ |
| 300 | 10²⁰ | −0.061 | +322 | +372 | +337 | +347 | +325 | 1.08×10¹⁷ |
| 300 | 3×10²⁰ | −0.031 | +225 | +275 | +242 | +252 | +233 | 3.12×10¹⁷ |
| 300 | 10²¹ | +0.006 | +115 | +164 | +135 | +144 | +138 | 9.24×10¹⁷ |
| 600 | 10¹⁷ | −0.521 | +944 | +983 | +953 | +965 | +990 | 6.47×10¹³ |
| 600 | 3×10¹⁷ | −0.464 | +849 | +888 | +858 | +871 | +895 | 1.94×10¹⁴ |
| 600 | 10¹⁸ | −0.402 | +745 | +785 | +755 | +767 | +791 | 6.47×10¹⁴ |
| 600 | 3×10¹⁸ | −0.345 | +651 | +690 | +660 | +672 | +697 | 1.94×10¹⁵ |
| 600 | 10¹⁹ | −0.282 | +547 | +586 | +556 | +568 | +593 | 6.46×10¹⁵ |
| 600 | 3×10¹⁹ | −0.225 | +452 | +491 | +461 | +473 | +498 | 1.93×10¹⁶ |
| 600 | 10²⁰ | −0.162 | +348 | +387 | +357 | +369 | +395 | 6.38×10¹⁶ |
| 600 | 3×10²⁰ | −0.104 | +251 | +291 | +260 | +273 | +301 | 1.86×10¹⁷ |
| 600 | 10²¹ | −0.034 | +140 | +181 | +148 | +163 | +200 | 5.60×10¹⁷ |
| 900 | 10¹⁷ | −0.806 | +965 | +1012 | +968 | +990 | +1033 | 4.86×10¹³ |
| 900 | 3×10¹⁷ | −0.721 | +871 | +917 | +873 | +895 | +939 | 1.46×10¹⁴ |
| 900 | 10¹⁸ | −0.627 | +767 | +813 | +770 | +792 | +835 | 4.86×10¹⁴ |
| 900 | 3×10¹⁸ | −0.542 | +672 | +719 | +675 | +697 | +740 | 1.46×10¹⁵ |
| 900 | 10¹⁹ | −0.449 | +568 | +615 | +571 | +593 | +636 | 4.85×10¹⁵ |
| 900 | 3×10¹⁹ | −0.363 | +474 | +520 | +476 | +498 | +542 | 1.45×10¹⁶ |
| 900 | 10²⁰ | −0.269 | +369 | +416 | +372 | +394 | +438 | 4.81×10¹⁶ |
| 900 | 3×10²⁰ | −0.181 | +273 | +321 | +276 | +299 | +344 | 1.41×10¹⁷ |
| 900 | 10²¹ | −0.078 | +166 | +217 | +167 | +193 | +243 | 4.33×10¹⁷ |

With four different tenths of the k-points left out of the fit, the mean S at 300 K and 10¹⁹ holes per cm³ is +546.5, +546.0, +546.2 and +545.8.

With electrons, which are too heavy for band transport, so that these are formal values, BoltzTraP2's sums give the following, with S in μV/K:

| T (K) | Net doping per cm³ | Fermi level into the band (eV) | S xx | S yy | S zz | Mean S | Mean S in the second model | σ/τ (S/(m s)) |
| --- | --- | --- | --- | --- | --- | --- | --- | --- |
| 300 | 10¹⁷ | −0.241 | −932 | −963 | −968 | −955 | −922 | 9.18×10¹³ |
| 300 | 3×10¹⁷ | −0.213 | −837 | −869 | −874 | −860 | −828 | 2.76×10¹⁴ |
| 300 | 10¹⁸ | −0.182 | −733 | −765 | −770 | −756 | −724 | 9.18×10¹⁴ |
| 300 | 3×10¹⁸ | −0.153 | −639 | −670 | −675 | −662 | −629 | 2.75×10¹⁵ |
| 300 | 10¹⁹ | −0.122 | −535 | −566 | −571 | −558 | −526 | 9.17×10¹⁵ |
| 300 | 3×10¹⁹ | −0.093 | −440 | −472 | −477 | −463 | −432 | 2.74×10¹⁶ |
| 300 | 10²⁰ | −0.062 | −337 | −368 | −374 | −360 | −330 | 9.00×10¹⁶ |
| 300 | 3×10²⁰ | −0.032 | −243 | −274 | −282 | −266 | −240 | 2.60×10¹⁷ |
| 300 | 10²¹ | +0.004 | −142 | −170 | −184 | −165 | −153 | 7.65×10¹⁷ |
| 600 | 10¹⁷ | −0.528 | −995 | −1016 | −1030 | −1013 | −1056 | 5.95×10¹³ |
| 600 | 3×10¹⁷ | −0.471 | −900 | −921 | −935 | −918 | −961 | 1.79×10¹⁴ |
| 600 | 10¹⁸ | −0.409 | −796 | −818 | −831 | −814 | −857 | 5.95×10¹⁴ |
| 600 | 3×10¹⁸ | −0.352 | −702 | −723 | −737 | −719 | −763 | 1.79×10¹⁵ |
| 600 | 10¹⁹ | −0.290 | −598 | −619 | −633 | −616 | −659 | 5.95×10¹⁵ |
| 600 | 3×10¹⁹ | −0.233 | −503 | −524 | −538 | −521 | −565 | 1.78×10¹⁶ |
| 600 | 10²⁰ | −0.170 | −400 | −421 | −434 | −417 | −462 | 5.90×10¹⁶ |
| 600 | 3×10²⁰ | −0.111 | −305 | −326 | −340 | −323 | −370 | 1.74×10¹⁷ |
| 600 | 10²¹ | −0.043 | −202 | −222 | −237 | −219 | −276 | 5.50×10¹⁷ |
| 900 | 10¹⁷ | −0.822 | −1020 | −1036 | −1051 | −1034 | −1185 | 4.87×10¹³ |
| 900 | 3×10¹⁷ | −0.737 | −925 | −941 | −956 | −940 | −1090 | 1.46×10¹⁴ |
| 900 | 10¹⁸ | −0.643 | −822 | −837 | −852 | −836 | −986 | 4.87×10¹⁴ |
| 900 | 3×10¹⁸ | −0.558 | −727 | −743 | −758 | −741 | −892 | 1.46×10¹⁵ |
| 900 | 10¹⁹ | −0.465 | −623 | −639 | −654 | −637 | −788 | 4.87×10¹⁵ |
| 900 | 3×10¹⁹ | −0.379 | −528 | −544 | −559 | −543 | −693 | 1.46×10¹⁶ |
| 900 | 10²⁰ | −0.285 | −425 | −440 | −455 | −439 | −590 | 4.85×10¹⁶ |
| 900 | 3×10²⁰ | −0.198 | −330 | −345 | −360 | −344 | −498 | 1.44×10¹⁷ |
| 900 | 10²¹ | −0.098 | −225 | −240 | −255 | −239 | −401 | 4.63×10¹⁷ |

With four different tenths of the k-points left out of the fit, the mean S at 300 K and 10¹⁹ electrons per cm³ is −557.8, −557.6, −556.0 and −557.7.

## Ordering S1

### From the bands alone

The Seebeck coefficient S is the mean entropy that a carrier takes with it, over its charge. It depends on how the time between collisions changes with energy, and not on its size, so with few carriers, all of one kind, the bands nearly settle it. Rigid bands are filled to each doping. Two simple models show how much it hangs on the scattering: one time for all carriers, and a rate in proportion to the density of states, as sound waves give. σ/τ is the conductivity for each second of that one time. A mean S is tr(σS)/tr σ, in which each direction counts by its conductivity, so off-diagonal terms can put it outside the three entries shown. The second model's rate can turn the sign of S, which is that model's doing and no prediction. Where heat excites about as many carriers as the doping gives, electrons and holes cancel in S, which then hangs on the gap and on the ratio of their times.

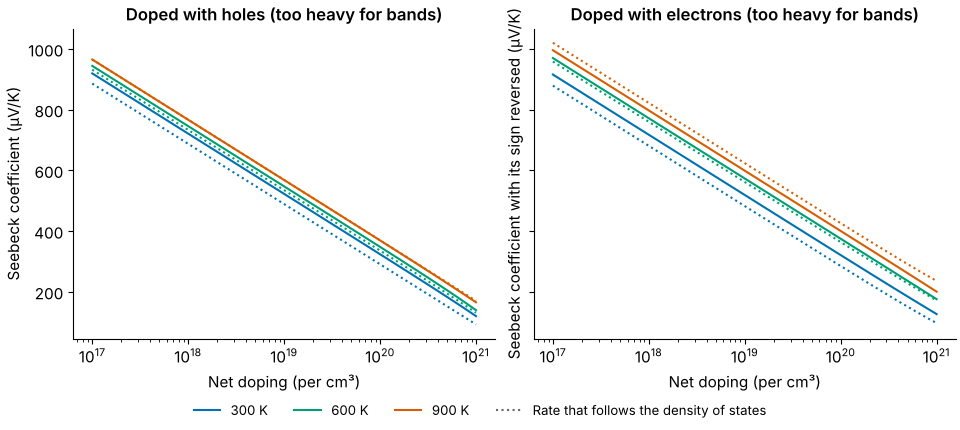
The Seebeck coefficient of state S1 of K3CrB2O6 (S2) from its bands alone, for grains side by side. Solid lines give every carrier the same time between collisions, and dotted ones a rate of scattering in proportion to the density of states. Where the carriers are too heavy for bands, the values are only formal.

With holes, which are too heavy for band transport, so that these are formal values, BoltzTraP2's sums give the following, with S in μV/K:

| T (K) | Net doping per cm³ | Fermi level into the band (eV) | S xx | S yy | S zz | Mean S | Mean S in the second model | σ/τ (S/(m s)) |
| --- | --- | --- | --- | --- | --- | --- | --- | --- |
| 300 | 10¹⁷ | −0.238 | +904 | +932 | +913 | +920 | +886 | 1.09×10¹⁴ |
| 300 | 3×10¹⁷ | −0.209 | +809 | +837 | +819 | +825 | +791 | 3.28×10¹⁴ |
| 300 | 10¹⁸ | −0.178 | +706 | +734 | +715 | +721 | +688 | 1.09×10¹⁵ |
| 300 | 3×10¹⁸ | −0.150 | +611 | +639 | +620 | +627 | +593 | 3.28×10¹⁵ |
| 300 | 10¹⁹ | −0.119 | +507 | +535 | +516 | +523 | +489 | 1.09×10¹⁶ |
| 300 | 3×10¹⁹ | −0.090 | +412 | +440 | +422 | +428 | +395 | 3.25×10¹⁶ |
| 300 | 10²⁰ | −0.058 | +308 | +336 | +317 | +324 | +291 | 1.06×10¹⁷ |
| 300 | 3×10²⁰ | −0.028 | +213 | +240 | +222 | +228 | +196 | 3.03×10¹⁷ |
| 300 | 10²¹ | +0.009 | +107 | +130 | +113 | +120 | +93 | 8.39×10¹⁷ |
| 600 | 10¹⁷ | −0.518 | +937 | +951 | +939 | +944 | +932 | 5.51×10¹³ |
| 600 | 3×10¹⁷ | −0.461 | +842 | +856 | +845 | +850 | +837 | 1.65×10¹⁴ |
| 600 | 10¹⁸ | −0.399 | +738 | +753 | +741 | +746 | +733 | 5.50×10¹⁴ |
| 600 | 3×10¹⁸ | −0.342 | +644 | +658 | +646 | +651 | +639 | 1.65×10¹⁵ |
| 600 | 10¹⁹ | −0.280 | +540 | +554 | +542 | +547 | +535 | 5.49×10¹⁵ |
| 600 | 3×10¹⁹ | −0.223 | +445 | +459 | +447 | +453 | +440 | 1.64×10¹⁶ |
| 600 | 10²⁰ | −0.160 | +341 | +355 | +343 | +348 | +336 | 5.40×10¹⁶ |
| 600 | 3×10²⁰ | −0.101 | +244 | +258 | +246 | +251 | +240 | 1.56×10¹⁷ |
| 600 | 10²¹ | −0.031 | +133 | +146 | +134 | +140 | +131 | 4.49×10¹⁷ |
| 900 | 10¹⁷ | −0.803 | +957 | +975 | +957 | +965 | +965 | 3.72×10¹³ |
| 900 | 3×10¹⁷ | −0.718 | +862 | +880 | +862 | +871 | +871 | 1.12×10¹⁴ |
| 900 | 10¹⁸ | −0.625 | +758 | +776 | +758 | +767 | +767 | 3.72×10¹⁴ |
| 900 | 3×10¹⁸ | −0.539 | +664 | +681 | +664 | +672 | +672 | 1.11×10¹⁵ |
| 900 | 10¹⁹ | −0.446 | +560 | +578 | +560 | +568 | +568 | 3.71×10¹⁵ |
| 900 | 3×10¹⁹ | −0.361 | +465 | +483 | +465 | +474 | +474 | 1.11×10¹⁶ |
| 900 | 10²⁰ | −0.266 | +361 | +379 | +361 | +369 | +370 | 3.66×10¹⁶ |
| 900 | 3×10²⁰ | −0.178 | +265 | +283 | +264 | +273 | +275 | 1.06×10¹⁷ |
| 900 | 10²¹ | −0.075 | +156 | +176 | +155 | +165 | +171 | 3.13×10¹⁷ |

With four different tenths of the k-points left out of the fit, the mean S at 300 K and 10¹⁹ holes per cm³ is +522.4, +522.4, +522.7 and +522.6.

With electrons, which are too heavy for band transport, so that these are formal values, BoltzTraP2's sums give the following, with S in μV/K:

| T (K) | Net doping per cm³ | Fermi level into the band (eV) | S xx | S yy | S zz | Mean S | Mean S in the second model | σ/τ (S/(m s)) |
| --- | --- | --- | --- | --- | --- | --- | --- | --- |
| 300 | 10¹⁷ | −0.230 | −934 | −918 | −915 | −916 | −879 | 2.09×10¹⁴ |
| 300 | 3×10¹⁷ | −0.202 | −840 | −823 | −821 | −821 | −785 | 6.28×10¹⁴ |
| 300 | 10¹⁸ | −0.171 | −736 | −719 | −717 | −717 | −681 | 2.09×10¹⁵ |
| 300 | 3×10¹⁸ | −0.142 | −641 | −625 | −622 | −623 | −586 | 6.27×10¹⁵ |
| 300 | 10¹⁹ | −0.111 | −538 | −521 | −518 | −519 | −483 | 2.09×10¹⁶ |
| 300 | 3×10¹⁹ | −0.082 | −443 | −427 | −424 | −425 | −388 | 6.23×10¹⁶ |
| 300 | 10²⁰ | −0.050 | −339 | −323 | −320 | −321 | −285 | 2.04×10¹⁷ |
| 300 | 3×10²⁰ | −0.020 | −243 | −231 | −225 | −227 | −193 | 5.80×10¹⁷ |
| 300 | 10²¹ | +0.019 | −136 | −134 | −122 | −127 | −97 | 1.62×10¹⁸ |
| 600 | 10¹⁷ | −0.510 | −978 | −977 | −963 | −970 | −959 | 1.18×10¹⁴ |
| 600 | 3×10¹⁷ | −0.453 | −884 | −883 | −869 | −876 | −864 | 3.55×10¹⁴ |
| 600 | 10¹⁸ | −0.391 | −780 | −779 | −765 | −772 | −760 | 1.18×10¹⁵ |
| 600 | 3×10¹⁸ | −0.334 | −685 | −684 | −670 | −677 | −666 | 3.55×10¹⁵ |
| 600 | 10¹⁹ | −0.272 | −582 | −580 | −567 | −573 | −562 | 1.18×10¹⁶ |
| 600 | 3×10¹⁹ | −0.215 | −487 | −486 | −472 | −479 | −467 | 3.53×10¹⁶ |
| 600 | 10²⁰ | −0.152 | −383 | −382 | −368 | −375 | −364 | 1.16×10¹⁷ |
| 600 | 3×10²⁰ | −0.093 | −288 | −287 | −273 | −280 | −270 | 3.39×10¹⁷ |
| 600 | 10²¹ | −0.023 | −182 | −184 | −167 | −176 | −171 | 1.01×10¹⁸ |
| 900 | 10¹⁷ | −0.800 | −1000 | −1003 | −987 | −996 | −1021 | 8.49×10¹³ |
| 900 | 3×10¹⁷ | −0.715 | −905 | −908 | −893 | −901 | −926 | 2.55×10¹⁴ |
| 900 | 10¹⁸ | −0.622 | −802 | −805 | −789 | −798 | −822 | 8.49×10¹⁴ |
| 900 | 3×10¹⁸ | −0.537 | −707 | −710 | −694 | −703 | −728 | 2.55×10¹⁵ |
| 900 | 10¹⁹ | −0.443 | −603 | −606 | −591 | −599 | −624 | 8.48×10¹⁵ |
| 900 | 3×10¹⁹ | −0.358 | −508 | −511 | −496 | −504 | −529 | 2.54×10¹⁶ |
| 900 | 10²⁰ | −0.264 | −404 | −408 | −392 | −401 | −426 | 8.40×10¹⁶ |
| 900 | 3×10²⁰ | −0.176 | −309 | −313 | −297 | −306 | −333 | 2.46×10¹⁷ |
| 900 | 10²¹ | −0.075 | −203 | −208 | −191 | −200 | −236 | 7.61×10¹⁷ |

With four different tenths of the k-points left out of the fit, the mean S at 300 K and 10¹⁹ electrons per cm³ is −519.1, −518.6, −517.9 and −519.1.

### Limits

The error bar on a Seebeck coefficient from the bands alone is its largest change when a tenth of the k-points is left out of the fit. That covers the sampling alone, and not the functional or the model. The cell of S2 in which the permittivities were calculated couldn't be matched to this one, so they aren't used, and this cell may not be a minimum in that calculation's method. The cell of S2 in which the elastic constants were calculated couldn't be matched to this one, so they aren't used, and this cell may not be a minimum in that calculation's method. Two of the holes' bands meet within 0.1 eV of the edge. The series rounds such a crossing, which can move the mass by more than its error bar. U − J is 2.2 eV on Cr d, as fixed by matching HSE06's moment in this compound. For S2: The moments were started parallel, as in the lowest of the calculated orders, and the cell ended with 6.0 μB. That state is kept at every temperature. That parts the two spins' edges by 572 meV for holes and 357 meV for electrons. For S1: The moments were started parallel, as in the lowest of the calculated orders, and the cell ended with 6.0 μB. That state is kept at every temperature. That parts the two spins' edges by 620 meV for holes and 494 meV for electrons. Once heat disorders the moments both spins would count alike, which can double a band's effective density of states and add up to (k/e) ln 2 to the size of its Seebeck coefficient. Any open shell's filling is the one in which the run settled, and wasn't compared with others. No power factor is given. Moments that heat has disordered would scatter the carriers and change their bands, which this calculation leaves out. The holes are so heavy that they may hop, and the Seebeck coefficient of a band then doesn't apply. The electrons are so heavy that they may hop, and the Seebeck coefficient of a band then doesn't apply. The bands are taken as rigid, and as they are at 0 K. Whether the crystal can be doped so far, or survives these temperatures, isn't decided here.
